# The statistical mechanics of Cs6KTlZn6Au4Cl24

The nominal charges in Cs6KTlZn6Au4Cl24 are Cs +1, K +1, Tl +1, Zn +2, Au +1 and Cl -1. This works out the orderings within each of its polymorphs, which polymorph is lowest at each temperature, and whether it would split into other compounds. These energies come from a learned interatomic potential, not from DFT, and are for static structures at zero pressure. Heights are in meV per atom above the lowest state that the search found. A structure is given by its space group, its conventional cell in Å and degrees, and one atom of each site, with its Wyckoff position and fractional coordinates. Wave vectors and meshes refer to the primitive cell that was calculated, which isn't always the one printed. An atom's neighbours are those within 1.2 times the distance of its nearest, with each distance scaled by the two atoms' covalent radii, and any within the sum of those radii.

## Exchanges

The energy in eV to exchange two atoms and relax, from the cheapest to the dearest exchange tried:
In S1, in a cell of 42 atoms: K with Zn, 0.64 to 1.82; K with Cs, 0.08 to 0.22; K with Au, 0.87 to 1.19; K with Tl, 0.10; Zn with Cs, 0.82 to 2.13; Zn with Au, 0.27 to 1.13; Zn with Tl, 0.70 to 4.61; Cs with Au, 0.53 to 1.78; Cs with Tl, 0.11 to 0.27; Au with Tl, 0.50 to 0.94.
In S2, in a cell of 42 atoms: K with Zn, 0.76 to 1.90; K with Cs, -0.08 to 0.14; K with Au, 1.03 to 1.33; K with Tl, 0.03; Zn with Cs, 1.14 to 2.54; Zn with Au, 0.46 to 1.38; Zn with Tl, 0.65 to 4.54; Cs with Au, 0.86 to 1.58; Cs with Tl, 0.13 to 0.27; Au with Tl, 0.47 to 1.13.
In S3, in a cell of 42 atoms: K with Zn, 0.59 to 1.22; K with Cs, -0.09 to 0.15; K with Au, 0.43 to 1.04; K with Tl, 0.04; Zn with Cs, 1.01 to 1.94; Zn with Au, 0.39 to 1.13; Zn with Tl, 0.65 to 1.66; Cs with Au, 0.80 to 1.38; Cs with Tl, 0.09 to 0.25; Au with Tl, 0.18 to 0.81.
In S2614, in a cell of 42 atoms: K with Zn, 0.22 to 1.70; K with Cs, 0.09 to 0.22; K with Au, -0.10 to 0.44; K with Tl, 0.01; Zn with Cs, 0.62 to 1.43; Zn with Au, -0.01 to 0.74; Zn with Tl, 0.25 to 1.65; Cs with Au, -0.01 to 0.83; Cs with Tl, -0.02 to 0.21; Au with Tl, 0.03 to 0.45.

## Framework F1

Framework F1 was taken from state S1. In its cell of 42 atoms, K, Au and Tl share sites, which gives 30 arrangements. With the shared sites taken as alike it has space group P1, and 1 symmetry operations map the cell on itself. Symmetry leaves 30 distinct ones, and all were relaxed. In 17 the atoms left the framework as they relaxed.

At 300 K, kT = 0.02585 eV. For F1, the 10 largest terms g exp(−ΔE/kT), with ΔE in eV for the cell of 42 atoms above its lowest ordering, and g the number of arrangements that an ordering stands for:
1 × exp(−0.0000/0.02585) = 1
1 × exp(−0.1024/0.02585) = 0.01905
1 × exp(−0.4990/0.02585) = 4.141e-09
1 × exp(−0.6033/0.02585) = 7.32e-11
1 × exp(−0.6772/0.02585) = 4.208e-12
1 × exp(−0.7317/0.02585) = 5.1e-13
1 × exp(−0.7974/0.02585) = 4.025e-14
1 × exp(−0.8907/0.02585) = 1.089e-15
1 × exp(−0.9415/0.02585) = 1.527e-16
1 × exp(−1.0237/0.02585) = 6.356e-18
The other 20 orderings add 0.
Z = 1.019, so F = −kT ln Z = -0.0005 eV for the cell, or -0.01 meV/atom. The mean ΔE is 0.0019 eV, so S = ln Z + ⟨ΔE⟩/kT = 0.019 + 0.074 = 0.093 k for the cell, against ln 30 = 3.401 k for a random arrangement.

At 900 K, kT = 0.07756 eV. For F1, the 10 largest terms g exp(−ΔE/kT), with ΔE in eV for the cell of 42 atoms above its lowest ordering, and g the number of arrangements that an ordering stands for:
1 × exp(−0.0000/0.07756) = 1
1 × exp(−0.1024/0.07756) = 0.2671
1 × exp(−0.4990/0.07756) = 0.001606
1 × exp(−0.6033/0.07756) = 0.0004183
1 × exp(−0.6772/0.07756) = 0.0001614
1 × exp(−0.7317/0.07756) = 7.99e-05
1 × exp(−0.7974/0.07756) = 3.427e-05
1 × exp(−0.8907/0.07756) = 1.029e-05
1 × exp(−0.9415/0.07756) = 5.346e-06
1 × exp(−1.0237/0.07756) = 1.852e-06
The other 20 orderings add 6.952e-06.
Z = 1.269, so F = −kT ln Z = -0.0185 eV for the cell, or -0.44 meV/atom. The mean ΔE is 0.0225 eV, so S = ln Z + ⟨ΔE⟩/kT = 0.239 + 0.291 = 0.529 k for the cell, against ln 30 = 3.401 k for a random arrangement.

For F1 against temperature: the mean energy and the free energy of the arrangements (meV/atom above the lowest state, without vibrations), their entropy and heat capacity (k per atom), the lowest ordering's share, and the Warren–Cowley parameters of nearest shared sites (K-Au, K-Tl, Au-Tl), which are negative where unlike neighbours are commoner than by chance. Where the atoms' sizes differ much, that shell can miss the longer bonds, and since the parameters are normalised by the overall composition they can then pass their usual bounds. An ordering's symmetry copies count as arrangements here. A random arrangement's entropy is 0.081 k per atom.
100 K: E 0.0, F 0.0, S 0.000, C 0.000, lowest 100%, α 1.00 1.00 -1.25
200 K: E 0.0, F 0.0, S 0.000, C 0.002, lowest 100%, α 0.99 1.00 -1.24
300 K: E 0.0, F 0.0, S 0.002, C 0.007, lowest 98%, α 0.96 1.00 -1.21
450 K: E +0.2, F -0.1, S 0.006, C 0.010, lowest 93%, α 0.85 1.00 -1.10
600 K: E +0.3, F -0.2, S 0.009, C 0.010, lowest 88%, α 0.73 1.00 -0.98
750 K: E +0.4, F -0.3, S 0.011, C 0.009, lowest 83%, α 0.62 1.00 -0.87
900 K: E +0.5, F -0.4, S 0.013, C 0.009, lowest 79%, α 0.52 1.00 -0.77
1050 K: E +0.7, F -0.6, S 0.014, C 0.010, lowest 75%, α 0.45 1.00 -0.69
1200 K: E +0.8, F -0.8, S 0.015, C 0.012, lowest 72%, α 0.38 1.00 -0.62; 1.0% has left the framework
1500 K: E +1.2, F -1.2, S 0.019, C 0.019, lowest 67%, α 0.27 1.00 -0.51; 2.9% has left the framework
1800 K: E +1.8, F -1.8, S 0.023, C 0.027, lowest 62%, α 0.19 0.99 -0.41; 5.8% has left the framework

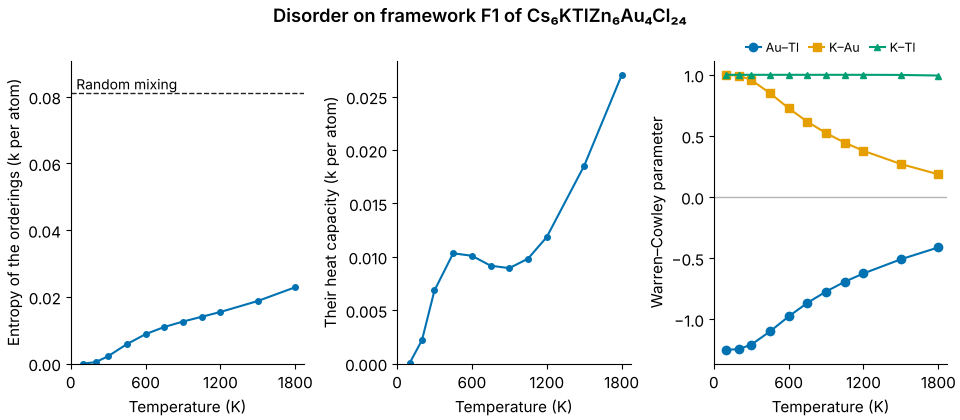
The orderings of framework F1 in equilibrium, without vibrations. Their entropy is 0.002 k per atom at 300 K and 0.013 at 900 K, against 0.081 for random mixing. A negative Warren–Cowley parameter means that unlike neighbours are commoner than by chance.

The lowest ordering of F1:
P1; a 9.520, b 9.779, c 14.036, α 82.2, β 77.3, γ 89.6
Cs 0.722 0.021 0.685
Cs 0.782 0.249 0.004
Cs 0.055 0.854 0.946
Cs 0.198 0.982 0.289
Cs 0.970 0.480 0.596
Cs 0.442 0.414 0.367
K 0.420 0.538 0.750
Tl 0.087 0.392 0.142
Zn 0.502 0.853 0.021
Zn 0.843 0.245 0.392
Zn 0.199 0.156 0.682
Zn 0.632 0.896 0.425
Zn 0.364 0.184 0.891
Zn 0.256 0.813 0.580
Au 0.780 0.614 0.887
Au 0.733 0.890 0.171
Au 0.426 0.494 0.045
Au 0.907 0.683 0.283
Cl 0.723 0.662 0.736
Cl 0.240 0.703 0.452
Cl 0.145 0.702 0.727
Cl 0.977 0.170 0.772
Cl 0.839 0.575 0.036
Cl 0.520 0.770 0.178
Cl 0.398 0.694 0.945
Cl 0.707 0.942 0.928
Cl 0.188 0.335 0.912
Cl 0.579 0.285 0.831
Cl 0.438 0.296 0.146
Cl 0.329 0.021 0.033
Cl 0.080 0.305 0.371
Cl 0.699 0.313 0.525
Cl 0.777 0.327 0.253
Cl 0.129 0.686 0.181
Cl 0.511 0.046 0.347
Cl 0.938 0.020 0.149
Cl 0.846 0.998 0.433
Cl 0.691 0.673 0.395
Cl 0.498 0.829 0.586
Cl 0.340 0.033 0.778
Cl 0.173 0.033 0.556
Cl 0.305 0.359 0.616
Cs has 7 to 10 Cl at 3.34–4.05 Å; K has 7 Cl at 3.09–3.38 Å; Tl has 6 Cl at 3.04–3.48 Å; Zn has 4 Cl at 2.19–2.40 Å; Au has 2 Cl at 2.26–2.33 Å.
Volume 30.06 Å³/atom. Energy 0.0 meV/atom.

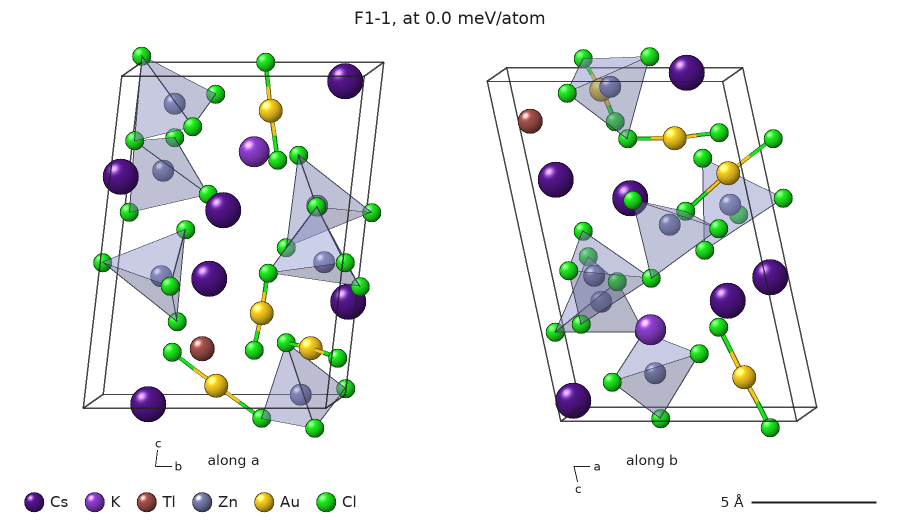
F1-1, at 0.0 meV/atom, seen along a (left) and along b (right), with its conventional cell outlined. Polyhedra are drawn round Zn, and the bonds of Cs, K and Tl are left out.

The special quasirandom structure of F1, relaxed:
P1; a 9.417, b 9.777, c 14.383, α 80.1, β 73.3, γ 88.9
Cs 0.681 0.038 0.716
Cs 0.710 0.204 0.019
Cs 0.110 0.759 0.991
Cs 0.207 0.981 0.270
Cs 0.003 0.512 0.532
Cs 0.467 0.428 0.332
K 0.498 0.543 0.649
Tl 0.847 0.575 0.820
Zn 0.647 0.741 0.023
Zn 0.885 0.228 0.408
Zn 0.147 0.185 0.695
Zn 0.610 0.934 0.428
Zn 0.330 0.196 0.913
Zn 0.231 0.837 0.605
Au 0.736 0.875 0.173
Au 0.416 0.498 0.039
Au 0.878 0.678 0.318
Au 0.015 0.333 0.113
Cl 0.759 0.710 0.660
Cl 0.266 0.757 0.464
Cl 0.184 0.669 0.740
Cl 0.928 0.278 0.762
Cl 0.769 0.549 0.061
Cl 0.513 0.771 0.181
Cl 0.492 0.698 0.927
Cl 0.806 0.901 0.915
Cl 0.144 0.353 0.949
Cl 0.534 0.328 0.827
Cl 0.358 0.303 0.152
Cl 0.378 0.020 0.018
Cl 0.121 0.256 0.401
Cl 0.709 0.318 0.520
Cl 0.843 0.335 0.262
Cl 0.118 0.647 0.237
Cl 0.533 0.075 0.317
Cl 0.952 0.998 0.137
Cl 0.843 0.990 0.434
Cl 0.639 0.698 0.413
Cl 0.465 0.930 0.587
Cl 0.255 0.068 0.809
Cl 0.067 0.011 0.628
Cl 0.304 0.344 0.587
Cs has 6 or 9 Cl at 3.29–4.15 Å (uncounted ones from 4.05); K has 6 Cl at 3.04–3.37 Å; Tl has 4 Cl at 2.78–3.29 Å; Zn has 4 Cl at 2.20–2.37 Å; Au has 2 Cl at 2.25–2.31 Å.
Volume 29.73 Å³/atom. Energy +16.1 meV/atom.

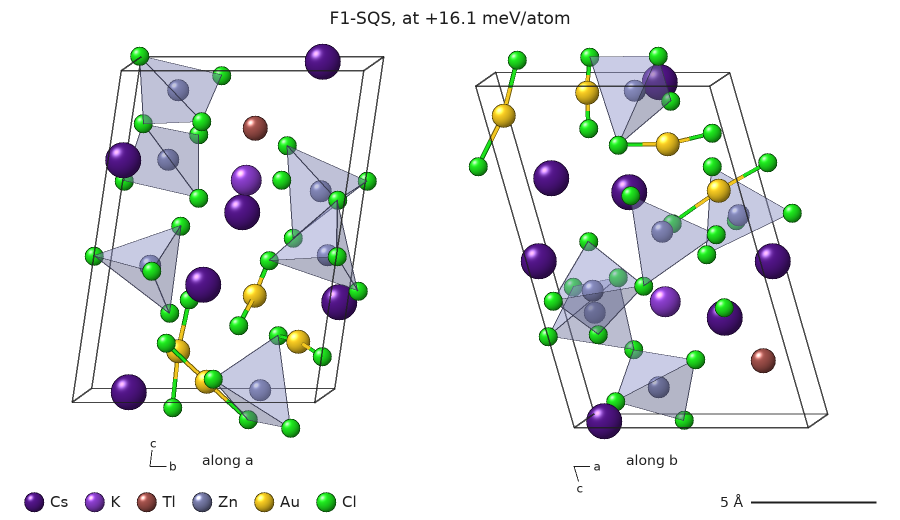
F1-SQS, at +16.1 meV/atom, seen along a (left) and along b (right), with its conventional cell outlined. Polyhedra are drawn round Zn, and the bonds of Cs, K and Tl are left out.

## Framework F2

Framework F2 was taken from state S2. In its cell of 42 atoms, K, Au and Tl share sites, which gives 30 arrangements. With the shared sites taken as alike it has space group P1, and 1 symmetry operations map the cell on itself. Symmetry leaves 30 distinct ones, and all were relaxed. In 9 the atoms left the framework as they relaxed.

At 300 K, kT = 0.02585 eV. For F2, the 10 largest terms g exp(−ΔE/kT), with ΔE in eV for the cell of 42 atoms above its lowest ordering, and g the number of arrangements that an ordering stands for:
1 × exp(−0.0000/0.02585) = 1
1 × exp(−0.0351/0.02585) = 0.2575
1 × exp(−0.3015/0.02585) = 8.618e-06
1 × exp(−0.4437/0.02585) = 3.513e-08
1 × exp(−0.7778/0.02585) = 8.568e-14
1 × exp(−0.7848/0.02585) = 6.542e-14
1 × exp(−0.8687/0.02585) = 2.547e-15
1 × exp(−0.8694/0.02585) = 2.482e-15
1 × exp(−0.9014/0.02585) = 7.207e-16
1 × exp(−0.9498/0.02585) = 1.105e-16
The other 20 orderings add 0.
Z = 1.258, so F = −kT ln Z = -0.0059 eV for the cell, or -0.14 meV/atom. The mean ΔE is 0.0072 eV, so S = ln Z + ⟨ΔE⟩/kT = 0.229 + 0.278 = 0.507 k for the cell, against ln 30 = 3.401 k for a random arrangement.

At 900 K, kT = 0.07756 eV. For F2, the 10 largest terms g exp(−ΔE/kT), with ΔE in eV for the cell of 42 atoms above its lowest ordering, and g the number of arrangements that an ordering stands for:
1 × exp(−0.0000/0.07756) = 1
1 × exp(−0.0351/0.07756) = 0.6362
1 × exp(−0.3015/0.07756) = 0.0205
1 × exp(−0.4437/0.07756) = 0.003275
1 × exp(−0.7778/0.07756) = 4.408e-05
1 × exp(−0.7848/0.07756) = 4.029e-05
1 × exp(−0.8687/0.07756) = 1.366e-05
1 × exp(−0.8694/0.07756) = 1.354e-05
1 × exp(−0.9014/0.07756) = 8.966e-06
1 × exp(−0.9498/0.07756) = 4.799e-06
The other 20 orderings add 5.32e-06.
Z = 1.66, so F = −kT ln Z = -0.0393 eV for the cell, or -0.94 meV/atom. The mean ΔE is 0.0181 eV, so S = ln Z + ⟨ΔE⟩/kT = 0.507 + 0.233 = 0.740 k for the cell, against ln 30 = 3.401 k for a random arrangement.

For F2 against temperature: the mean energy and the free energy of the arrangements (meV/atom above the lowest state, without vibrations), their entropy and heat capacity (k per atom), the lowest ordering's share, and the Warren–Cowley parameters of nearest shared sites (K-Au, K-Tl, Au-Tl), which are negative where unlike neighbours are commoner than by chance. Where the atoms' sizes differ much, that shell can miss the longer bonds, and since the parameters are normalised by the overall composition they can then pass their usual bounds. An ordering's symmetry copies count as arrangements here. A random arrangement's entropy is 0.081 k per atom.
100 K: E +2.0, F +2.0, S 0.002, C 0.007, lowest 98%, α 0.96 1.00 -1.21
200 K: E +2.1, F +1.9, S 0.009, C 0.010, lowest 88%, α 0.74 1.00 -0.99
300 K: E +2.2, F +1.8, S 0.012, C 0.007, lowest 80%, α 0.54 1.00 -0.79
450 K: E +2.2, F +1.7, S 0.014, C 0.004, lowest 71%, α 0.35 1.00 -0.60
600 K: E +2.3, F +1.5, S 0.016, C 0.004, lowest 66%, α 0.24 1.00 -0.49
750 K: E +2.3, F +1.3, S 0.017, C 0.005, lowest 63%, α 0.18 1.00 -0.43
900 K: E +2.4, F +1.0, S 0.018, C 0.007, lowest 60%, α 0.13 1.00 -0.38
1050 K: E +2.5, F +0.8, S 0.019, C 0.009, lowest 58%, α 0.10 1.00 -0.35
1200 K: E +2.6, F +0.6, S 0.020, C 0.011, lowest 56%, α 0.08 1.00 -0.33
1500 K: E +3.0, F 0.0, S 0.023, C 0.016, lowest 53%, α 0.06 0.98 -0.30
1800 K: E +3.5, F -0.6, S 0.026, C 0.022, lowest 49%, α 0.04 0.95 -0.28

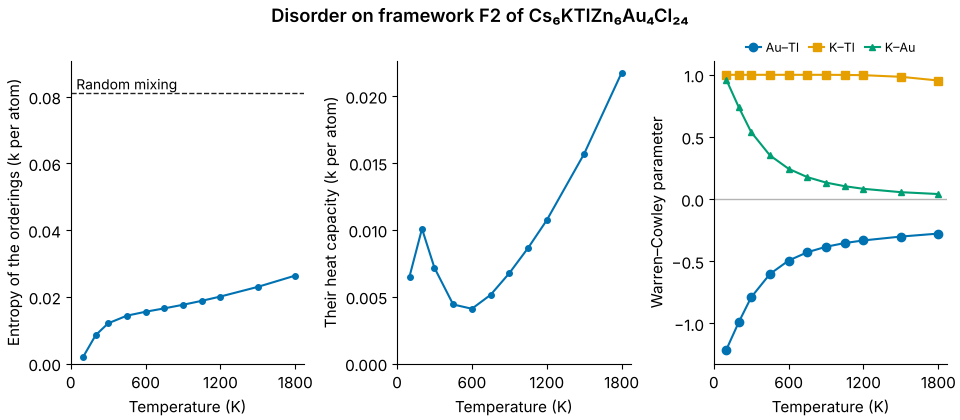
The orderings of framework F2 in equilibrium, without vibrations. Their entropy is 0.012 k per atom at 300 K and 0.018 at 900 K, against 0.081 for random mixing. A negative Warren–Cowley parameter means that unlike neighbours are commoner than by chance.

The lowest ordering of F2:
P1; a 9.586, b 10.074, c 13.571, α 81.7, β 77.3, γ 89.6
Cs 0.777 0.234 0.007
Cs 0.054 0.815 0.967
Cs 0.190 0.978 0.303
Cs 0.994 0.499 0.582
Cs 0.449 0.429 0.350
Cs 0.487 0.532 0.700
K 0.712 0.041 0.692
Tl 0.086 0.401 0.143
Zn 0.512 0.848 0.015
Zn 0.845 0.246 0.401
Zn 0.167 0.151 0.681
Zn 0.623 0.915 0.433
Zn 0.339 0.169 0.902
Zn 0.257 0.815 0.596
Au 0.796 0.631 0.861
Au 0.734 0.877 0.176
Au 0.424 0.496 0.034
Au 0.896 0.685 0.310
Cl 0.777 0.722 0.700
Cl 0.284 0.708 0.459
Cl 0.165 0.681 0.740
Cl 0.945 0.202 0.754
Cl 0.816 0.556 0.024
Cl 0.528 0.756 0.178
Cl 0.413 0.697 0.933
Cl 0.717 0.936 0.922
Cl 0.167 0.317 0.923
Cl 0.561 0.249 0.837
Cl 0.423 0.297 0.135
Cl 0.331 0.000 0.042
Cl 0.083 0.298 0.376
Cl 0.708 0.319 0.538
Cl 0.780 0.326 0.256
Cl 0.120 0.676 0.212
Cl 0.516 0.052 0.334
Cl 0.934 0.008 0.158
Cl 0.835 0.009 0.447
Cl 0.676 0.689 0.419
Cl 0.490 0.881 0.599
Cl 0.289 0.028 0.791
Cl 0.133 0.006 0.569
Cl 0.301 0.328 0.597
Cs has 7 to 9 Cl at 3.32–3.98 Å (uncounted ones from 4.04); K has 7 Cl at 3.10–3.33 Å; Tl has 6 Cl at 3.04–3.59 Å; Zn has 4 Cl at 2.19–2.38 Å; Au has 2 Cl at 2.26–2.32 Å.
Volume 30.11 Å³/atom. Energy +2.0 meV/atom.

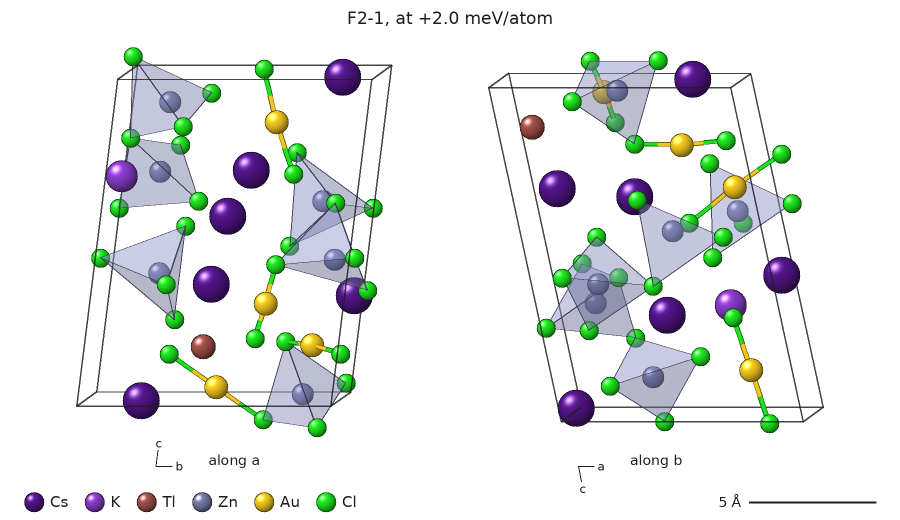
F2-1, at +2.0 meV/atom, seen along a (left) and along b (right), with its conventional cell outlined. Polyhedra are drawn round Zn, and the bonds of Cs, K and Tl are left out.

The special quasirandom structure of F2, relaxed:
P1; a 9.834, b 10.005, c 13.344, α 82.1, β 80.0, γ 89.1
Cs 0.788 0.225 0.023
Cs 0.075 0.810 0.959
Cs 0.183 0.026 0.307
Cs 0.980 0.516 0.585
Cs 0.411 0.443 0.346
Cs 0.500 0.546 0.683
K 0.709 0.052 0.699
Tl 0.880 0.581 0.256
Zn 0.524 0.842 0.014
Zn 0.820 0.240 0.411
Zn 0.156 0.169 0.688
Zn 0.612 0.900 0.436
Zn 0.348 0.172 0.927
Zn 0.253 0.828 0.593
Au 0.802 0.641 0.861
Au 0.742 0.850 0.179
Au 0.465 0.499 0.014
Au 0.169 0.454 0.080
Cl 0.774 0.739 0.702
Cl 0.253 0.728 0.452
Cl 0.178 0.683 0.734
Cl 0.944 0.222 0.765
Cl 0.835 0.555 0.022
Cl 0.543 0.733 0.174
Cl 0.442 0.702 0.913
Cl 0.717 0.943 0.929
Cl 0.149 0.290 0.977
Cl 0.547 0.263 0.848
Cl 0.461 0.299 0.120
Cl 0.343 0.988 0.053
Cl 0.041 0.323 0.381
Cl 0.698 0.319 0.550
Cl 0.737 0.318 0.268
Cl 0.190 0.624 0.175
Cl 0.520 0.030 0.319
Cl 0.941 0.967 0.168
Cl 0.819 0.006 0.454
Cl 0.661 0.680 0.435
Cl 0.473 0.905 0.598
Cl 0.278 0.052 0.804
Cl 0.115 0.016 0.580
Cl 0.282 0.342 0.599
Cs has 7 or 8 Cl at 3.33–3.87 Å; K has 7 Cl at 3.12–3.35 Å; Tl has 5 Cl at 2.97–3.41 Å; Zn has 4 Cl at 2.20–2.37 Å; Au has 2 Cl at 2.27–2.31 Å.
Volume 30.49 Å³/atom. Energy +9.1 meV/atom.

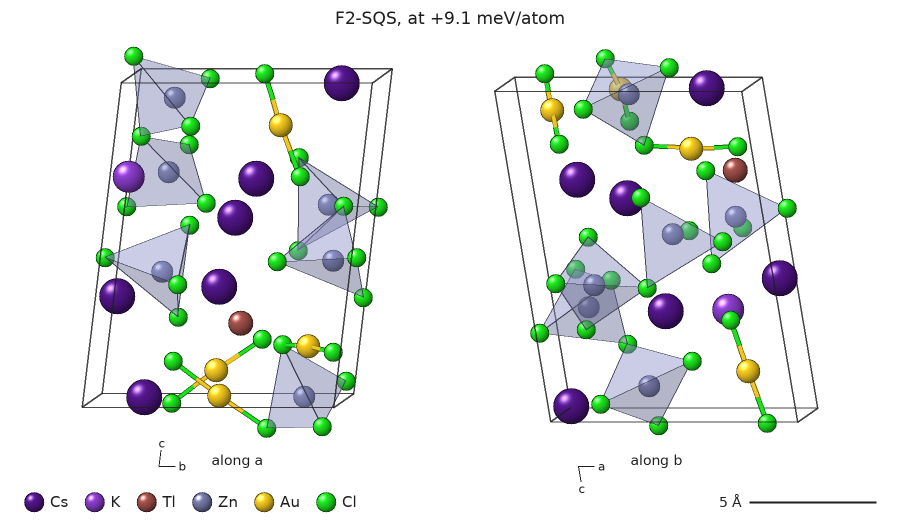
F2-SQS, at +9.1 meV/atom, seen along a (left) and along b (right), with its conventional cell outlined. Polyhedra are drawn round Zn, and the bonds of Cs, K and Tl are left out.

## Framework F3

Framework F3 was taken from state S3. In its cell of 42 atoms, K, Au and Tl share sites, which gives 30 arrangements. With the shared sites taken as alike it has space group P1, and 1 symmetry operations map the cell on itself. Symmetry leaves 30 distinct ones, and all were relaxed. In 7 the atoms left the framework as they relaxed.

At 300 K, kT = 0.02585 eV. For F3, the 10 largest terms g exp(−ΔE/kT), with ΔE in eV for the cell of 42 atoms above its lowest ordering, and g the number of arrangements that an ordering stands for:
1 × exp(−0.0000/0.02585) = 1
1 × exp(−0.0383/0.02585) = 0.2273
1 × exp(−0.1815/0.02585) = 0.0008923
1 × exp(−0.2608/0.02585) = 4.16e-05
1 × exp(−0.3394/0.02585) = 1.991e-06
1 × exp(−0.4301/0.02585) = 5.947e-08
1 × exp(−0.5261/0.02585) = 1.45e-09
1 × exp(−0.6005/0.02585) = 8.175e-11
1 × exp(−0.6429/0.02585) = 1.582e-11
1 × exp(−0.6654/0.02585) = 6.643e-12
The other 20 orderings add 3.56e-12.
Z = 1.228, so F = −kT ln Z = -0.0053 eV for the cell, or -0.13 meV/atom. The mean ΔE is 0.0072 eV, so S = ln Z + ⟨ΔE⟩/kT = 0.206 + 0.280 = 0.485 k for the cell, against ln 30 = 3.401 k for a random arrangement.

At 900 K, kT = 0.07756 eV. For F3, the 10 largest terms g exp(−ΔE/kT), with ΔE in eV for the cell of 42 atoms above its lowest ordering, and g the number of arrangements that an ordering stands for:
1 × exp(−0.0000/0.07756) = 1
1 × exp(−0.0383/0.07756) = 0.6102
1 × exp(−0.1815/0.07756) = 0.09627
1 × exp(−0.2608/0.07756) = 0.03465
1 × exp(−0.3394/0.07756) = 0.01258
1 × exp(−0.4301/0.07756) = 0.003903
1 × exp(−0.5261/0.07756) = 0.001132
1 × exp(−0.6005/0.07756) = 0.000434
1 × exp(−0.6429/0.07756) = 0.000251
1 × exp(−0.6654/0.07756) = 0.000188
The other 20 orderings add 0.0004448.
Z = 1.76, so F = −kT ln Z = -0.0438 eV for the cell, or -1.04 meV/atom. The mean ΔE is 0.0326 eV, so S = ln Z + ⟨ΔE⟩/kT = 0.565 + 0.420 = 0.985 k for the cell, against ln 30 = 3.401 k for a random arrangement.

For F3 against temperature: the mean energy and the free energy of the arrangements (meV/atom above the lowest state, without vibrations), their entropy and heat capacity (k per atom), the lowest ordering's share, and the Warren–Cowley parameters of nearest shared sites (K-Au, K-Tl, Au-Tl), which are negative where unlike neighbours are commoner than by chance. Where the atoms' sizes differ much, that shell can miss the longer bonds, and since the parameters are normalised by the overall composition they can then pass their usual bounds. An ordering's symmetry copies count as arrangements here. A random arrangement's entropy is 0.081 k per atom.
100 K: E +2.1, F +2.1, S 0.002, C 0.005, lowest 99%, α 0.97 1.00 -1.22
200 K: E +2.2, F +2.0, S 0.008, C 0.010, lowest 90%, α 0.78 1.00 -1.03
300 K: E +2.2, F +1.9, S 0.012, C 0.009, lowest 81%, α 0.58 1.00 -0.83
450 K: E +2.4, F +1.8, S 0.015, C 0.009, lowest 72%, α 0.39 1.00 -0.64
600 K: E +2.5, F +1.6, S 0.018, C 0.011, lowest 66%, α 0.28 1.00 -0.53
750 K: E +2.6, F +1.3, S 0.021, C 0.014, lowest 61%, α 0.21 1.00 -0.46
900 K: E +2.8, F +1.0, S 0.023, C 0.017, lowest 57%, α 0.16 1.00 -0.41; 1.1% has left the framework
1050 K: E +3.1, F +0.7, S 0.026, C 0.020, lowest 53%, α 0.12 0.99 -0.37; 2.0% has left the framework
1200 K: E +3.4, F +0.3, S 0.029, C 0.023, lowest 50%, α 0.09 0.98 -0.34; 3.3% has left the framework
1500 K: E +4.0, F -0.5, S 0.035, C 0.028, lowest 44%, α 0.05 0.94 -0.28; 6.5% has left the framework
1800 K: E +4.8, F -1.5, S 0.041, C 0.032, lowest 38%, α 0.02 0.87 -0.25; 10% has left the framework

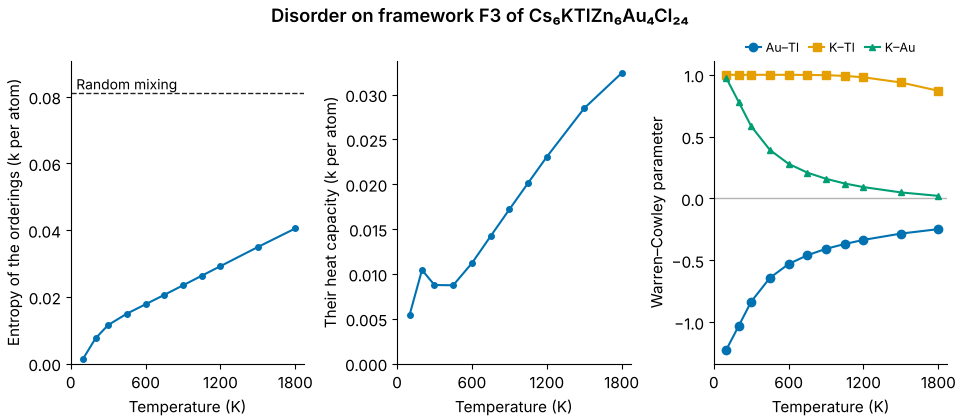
The orderings of framework F3 in equilibrium, without vibrations. Their entropy is 0.012 k per atom at 300 K and 0.023 at 900 K, against 0.081 for random mixing. A negative Warren–Cowley parameter means that unlike neighbours are commoner than by chance.

The lowest ordering of F3:
P1; a 9.586, b 9.839, c 13.950, α 95.9, β 103.8, γ 90.6
Cs 0.284 0.964 0.690
Cs 0.206 0.754 0.010
Cs 0.947 0.195 0.964
Cs 0.819 0.039 0.305
Cs 0.550 0.571 0.354
Cs 0.509 0.468 0.707
K 0.982 0.531 0.591
Tl 0.886 0.638 0.157
Zn 0.490 0.149 0.019
Zn 0.148 0.737 0.402
Zn 0.826 0.848 0.688
Zn 0.389 0.079 0.427
Zn 0.657 0.825 0.909
Zn 0.763 0.198 0.596
Au 0.204 0.362 0.824
Au 0.268 0.112 0.174
Au 0.566 0.508 0.041
Au 0.116 0.318 0.295
Cl 0.186 0.299 0.659
Cl 0.758 0.309 0.462
Cl 0.837 0.334 0.737
Cl 0.039 0.773 0.762
Cl 0.225 0.418 0.989
Cl 0.481 0.230 0.179
Cl 0.590 0.311 0.943
Cl 0.283 0.057 0.930
Cl 0.825 0.671 0.929
Cl 0.435 0.736 0.853
Cl 0.556 0.703 0.140
Cl 0.675 0.995 0.042
Cl 0.907 0.704 0.386
Cl 0.267 0.652 0.540
Cl 0.209 0.658 0.262
Cl 0.893 0.335 0.195
Cl 0.500 0.939 0.341
Cl 0.060 0.986 0.154
Cl 0.173 0.980 0.435
Cl 0.335 0.306 0.405
Cl 0.525 0.127 0.589
Cl 0.705 0.968 0.793
Cl 0.884 0.001 0.585
Cl 0.687 0.677 0.596
Cs has 7 to 9 Cl at 3.30–3.95 Å; K has 7 Cl at 3.09–3.46 Å; Tl has 5 Cl at 3.07–3.19 Å; Zn has 4 Cl at 2.19–2.38 Å; Au has 2 Cl at 2.27–2.32 Å.
Volume 30.25 Å³/atom. Energy +2.1 meV/atom.

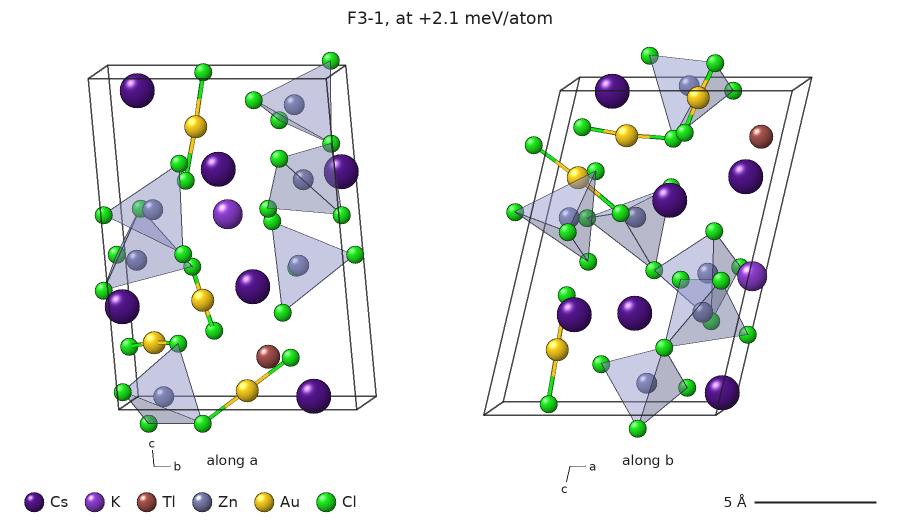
F3-1, at +2.1 meV/atom, seen along a (left) and along b (right), with its conventional cell outlined. Polyhedra are drawn round Zn, and the bonds of Cs, K and Tl are left out.

The special quasirandom structure of F3, relaxed:
P1; a 9.476, b 9.860, c 14.220, α 85.6, β 72.7, γ 87.9
Cs 0.713 0.059 0.693
Cs 0.749 0.199 0.069
Cs 0.088 0.772 0.974
Cs 0.197 0.992 0.292
Cs 0.426 0.405 0.360
Cs 0.516 0.557 0.664
K 0.493 0.503 0.035
Tl 0.850 0.573 0.802
Zn 0.543 0.857 0.984
Zn 0.836 0.250 0.406
Zn 0.131 0.185 0.711
Zn 0.622 0.918 0.426
Zn 0.326 0.196 0.930
Zn 0.241 0.833 0.594
Au 0.047 0.508 0.585
Au 0.722 0.840 0.165
Au 0.896 0.644 0.313
Au 0.123 0.446 0.122
Cl 0.869 0.661 0.568
Cl 0.276 0.736 0.454
Cl 0.166 0.705 0.738
Cl 0.916 0.256 0.807
Cl 0.813 0.545 0.009
Cl 0.506 0.760 0.146
Cl 0.480 0.724 0.881
Cl 0.768 0.933 0.914
Cl 0.117 0.320 0.993
Cl 0.532 0.313 0.864
Cl 0.380 0.268 0.162
Cl 0.338 0.002 0.027
Cl 0.057 0.289 0.422
Cl 0.629 0.294 0.529
Cl 0.812 0.336 0.262
Cl 0.140 0.603 0.231
Cl 0.522 0.054 0.333
Cl 0.929 0.945 0.171
Cl 0.837 0.003 0.436
Cl 0.653 0.687 0.396
Cl 0.478 0.901 0.591
Cl 0.283 0.088 0.798
Cl 0.099 0.029 0.607
Cl 0.239 0.372 0.611
Cs has 7 or 8 Cl at 3.30–3.98 Å (uncounted ones from 4.06); K has 5 Cl at 2.86–3.12 Å; Tl has 4 Cl at 2.86–3.32 Å; Zn has 4 Cl at 2.19–2.44 Å; Au has 2 Cl at 2.28–2.33 Å.
Volume 30.11 Å³/atom. Energy +43.2 meV/atom.

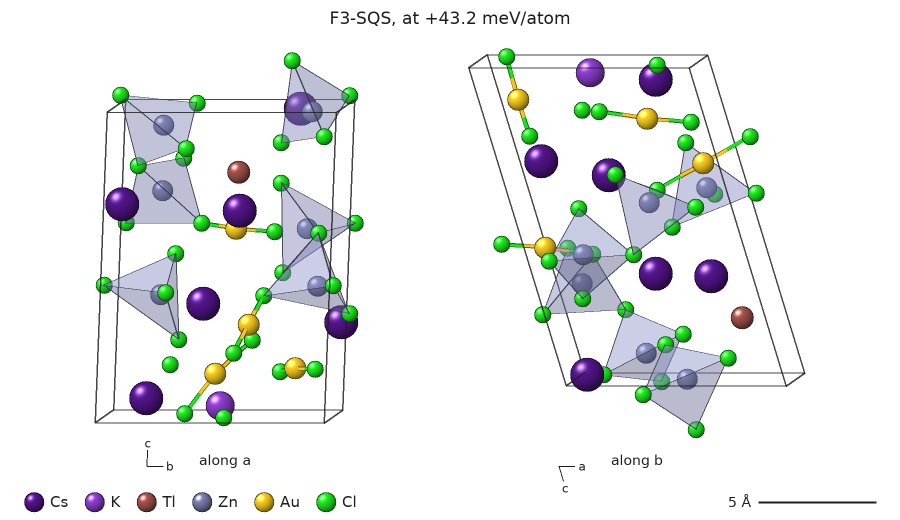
F3-SQS, at +43.2 meV/atom, seen along a (left) and along b (right), with its conventional cell outlined. Polyhedra are drawn round Zn, and the bonds of Cs, K and Tl are left out.

## Framework F4

Framework F4 was taken from state S2614. In its cell of 42 atoms, K, Au and Tl share sites, which gives 30 arrangements. With the shared sites taken as alike it has space group P1, and 1 symmetry operations map the cell on itself. Symmetry leaves 30 distinct ones, and all were relaxed. In 17 the atoms left the framework as they relaxed.

At 300 K, kT = 0.02585 eV. For F4, the 10 largest terms g exp(−ΔE/kT), with ΔE in eV for the cell of 42 atoms above its lowest ordering, and g the number of arrangements that an ordering stands for:
1 × exp(−0.0000/0.02585) = 1
1 × exp(−0.0165/0.02585) = 0.5272
1 × exp(−0.0249/0.02585) = 0.3822
1 × exp(−0.0362/0.02585) = 0.2465
1 × exp(−0.0838/0.02585) = 0.03906
1 × exp(−0.0911/0.02585) = 0.02944
1 × exp(−0.1082/0.02585) = 0.01522
1 × exp(−0.1360/0.02585) = 0.005201
1 × exp(−0.1396/0.02585) = 0.004515
1 × exp(−0.1497/0.02585) = 0.003052
The other 20 orderings add 0.005019.
Z = 2.257, so F = −kT ln Z = -0.0210 eV for the cell, or -0.50 meV/atom. The mean ΔE is 0.0166 eV, so S = ln Z + ⟨ΔE⟩/kT = 0.814 + 0.641 = 1.456 k for the cell, against ln 30 = 3.401 k for a random arrangement.

At 900 K, kT = 0.07756 eV. For F4, the 10 largest terms g exp(−ΔE/kT), with ΔE in eV for the cell of 42 atoms above its lowest ordering, and g the number of arrangements that an ordering stands for:
1 × exp(−0.0000/0.07756) = 1
1 × exp(−0.0165/0.07756) = 0.8079
1 × exp(−0.0249/0.07756) = 0.7257
1 × exp(−0.0362/0.07756) = 0.627
1 × exp(−0.0838/0.07756) = 0.3393
1 × exp(−0.0911/0.07756) = 0.3088
1 × exp(−0.1082/0.07756) = 0.2478
1 × exp(−0.1360/0.07756) = 0.1733
1 × exp(−0.1396/0.07756) = 0.1653
1 × exp(−0.1497/0.07756) = 0.1451
The other 20 orderings add 0.6119.
Z = 5.152, so F = −kT ln Z = -0.1271 eV for the cell, or -3.03 meV/atom. The mean ΔE is 0.0651 eV, so S = ln Z + ⟨ΔE⟩/kT = 1.639 + 0.840 = 2.479 k for the cell, against ln 30 = 3.401 k for a random arrangement.

For F4 against temperature: the mean energy and the free energy of the arrangements (meV/atom above the lowest state, without vibrations), their entropy and heat capacity (k per atom), the lowest ordering's share, and the Warren–Cowley parameters of nearest shared sites (K-Au, K-Tl, Au-Tl), which are negative where unlike neighbours are commoner than by chance. Where the atoms' sizes differ much, that shell can miss the longer bonds, and since the parameters are normalised by the overall composition they can then pass their usual bounds. An ordering's symmetry copies count as arrangements here. A random arrangement's entropy is 0.081 k per atom.
100 K: E +25.7, F +25.6, S 0.015, C 0.021, lowest 82%, α 0.94 1.00 -1.49; 87% has left the framework
200 K: E +25.9, F +25.4, S 0.028, C 0.017, lowest 57%, α 0.67 0.95 -1.57; 71% has left the framework
300 K: E +26.1, F +25.2, S 0.035, C 0.019, lowest 44%, α 0.43 0.78 -1.45; 65% has left the framework
450 K: E +26.3, F +24.7, S 0.043, C 0.023, lowest 34%, α 0.22 0.47 -1.22; 62% has left the framework
600 K: E +26.6, F +24.1, S 0.050, C 0.024, lowest 27%, α 0.11 0.22 -1.01; 60% has left the framework
750 K: E +26.9, F +23.4, S 0.055, C 0.022, lowest 23%, α 0.05 0.06 -0.85; 59% has left the framework
900 K: E +27.2, F +22.6, S 0.059, C 0.021, lowest 19%, α 0.01 -0.04 -0.73; 58% has left the framework
1050 K: E +27.5, F +21.9, S 0.062, C 0.020, lowest 17%, α -0.01 -0.11 -0.64; 58% has left the framework
1200 K: E +27.7, F +21.0, S 0.065, C 0.018, lowest 15%, α -0.02 -0.15 -0.58; 58% has left the framework
1500 K: E +28.2, F +19.3, S 0.068, C 0.016, lowest 13%, α -0.04 -0.19 -0.49; 57% has left the framework
1800 K: E +28.5, F +17.5, S 0.071, C 0.013, lowest 11%, α -0.06 -0.21 -0.43; 57% has left the framework

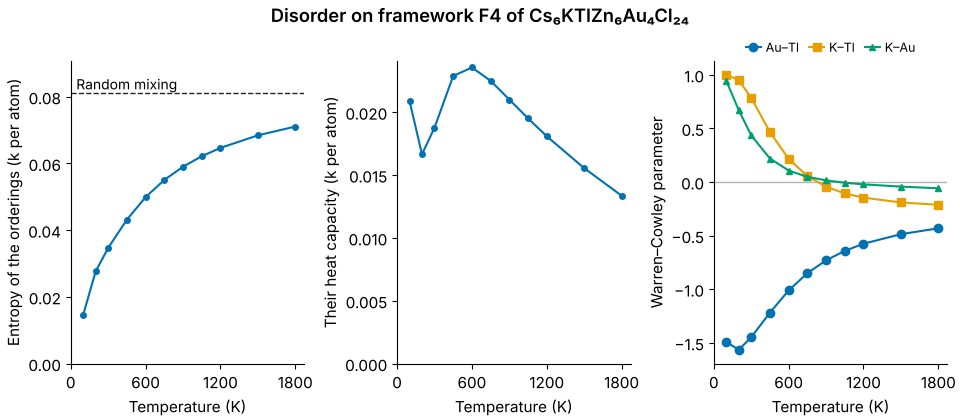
The orderings of framework F4 in equilibrium, without vibrations. Their entropy is 0.035 k per atom at 300 K and 0.059 at 900 K, against 0.081 for random mixing. A negative Warren–Cowley parameter means that unlike neighbours are commoner than by chance; up to 87% of the weight is on orderings that left the framework.

The lowest ordering of F4:
P1; a 7.044, b 12.985, c 14.960, α 90.9, β 95.5, γ 101.3
Cs 0.260 0.700 0.981
Cs 0.430 0.108 0.900
Cs 0.631 0.182 0.321
Cs 0.850 0.642 0.384
Cs 0.600 0.814 0.628
Cs 0.912 0.345 0.731
K 0.090 0.267 0.071
Tl 0.370 0.433 0.554
Zn 0.698 0.450 0.017
Zn 0.872 0.985 0.965
Zn 0.391 0.827 0.368
Zn 0.183 0.366 0.321
Zn 0.389 0.166 0.627
Zn 0.043 0.674 0.662
Au 0.422 0.531 0.161
Au 0.607 0.920 0.159
Au 0.108 0.019 0.436
Au 0.715 0.623 0.846
Cl 0.613 0.876 0.898
Cl 0.137 0.934 0.026
Cl 0.558 0.301 0.078
Cl 0.975 0.445 0.957
Cl 0.726 0.592 0.119
Cl 0.748 0.065 0.090
Cl 0.112 0.472 0.197
Cl 0.457 0.773 0.222
Cl 0.122 0.200 0.264
Cl 0.502 0.422 0.357
Cl 0.358 0.671 0.431
Cl 0.630 0.950 0.429
Cl 0.115 0.894 0.326
Cl 0.984 0.397 0.419
Cl 0.611 0.250 0.541
Cl 0.079 0.808 0.571
Cl 0.778 0.554 0.608
Cl 0.450 0.024 0.694
Cl 0.286 0.597 0.711
Cl 0.088 0.145 0.542
Cl 0.377 0.292 0.735
Cl 0.950 0.749 0.795
Cl 0.949 0.139 0.892
Cl 0.487 0.498 0.903
Cs has 6 to 8 Cl at 3.28–4.00 Å (uncounted ones from 4.09); K has 6 Cl at 3.03–3.23 Å; Tl has 6 Cl at 3.02–3.32 Å; Zn has 4 Cl at 2.20–2.45 Å; Au has 2 Cl at 2.26–2.30 Å.
Volume 31.78 Å³/atom. Energy +25.7 meV/atom.

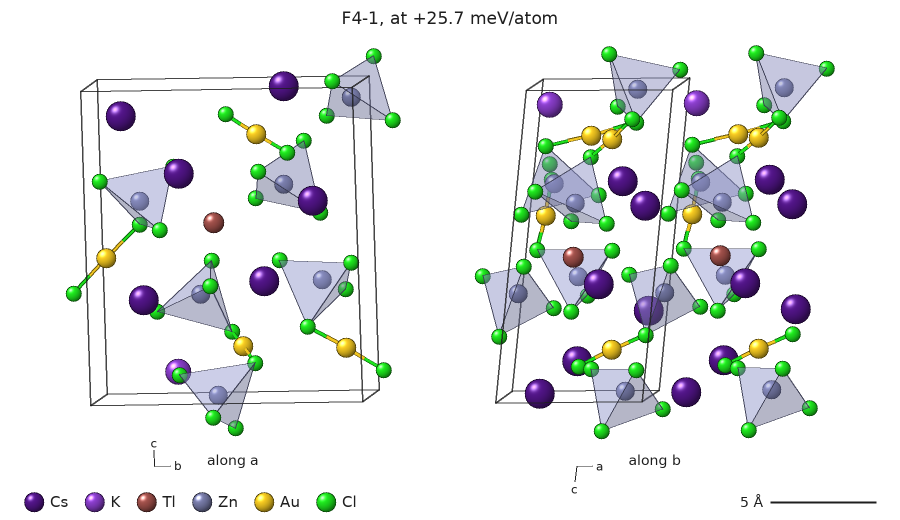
F4-1, at +25.7 meV/atom, seen along a (left) and along b (right), with its conventional cell outlined. Polyhedra are drawn round Zn, and the bonds of Cs, K and Tl are left out.

The special quasirandom structure of F4, relaxed:
P1; a 7.160, b 12.876, c 15.291, α 77.5, β 78.4, γ 77.6
Cs 0.439 0.279 0.989
Cs 0.600 0.796 0.927
Cs 0.645 0.859 0.282
Cs 0.772 0.400 0.391
Cs 0.162 0.142 0.629
Cs 0.357 0.651 0.690
K 0.898 0.423 0.807
Tl 0.061 0.591 0.516
Zn 0.922 0.512 0.024
Zn 0.927 0.061 0.013
Zn 0.457 0.164 0.370
Zn 0.315 0.642 0.267
Zn 0.735 0.821 0.633
Zn 0.591 0.311 0.668
Au 0.241 0.429 0.181
Au 0.220 0.084 0.191
Au 0.904 0.023 0.459
Au 0.038 0.795 0.012
Cl 0.984 0.228 0.968
Cl 0.642 0.011 0.025
Cl 0.895 0.656 0.099
Cl 0.649 0.513 0.974
Cl 0.992 0.371 0.144
Cl 0.993 0.002 0.162
Cl 0.495 0.485 0.214
Cl 0.458 0.162 0.214
Cl 0.365 0.778 0.154
Cl 0.003 0.622 0.323
Cl 0.281 0.313 0.415
Cl 0.388 0.009 0.448
Cl 0.799 0.149 0.340
Cl 0.448 0.640 0.391
Cl 0.694 0.757 0.514
Cl 0.659 0.195 0.571
Cl 0.747 0.456 0.611
Cl 0.466 0.901 0.711
Cl 0.272 0.385 0.681
Cl 0.005 0.903 0.583
Cl 0.852 0.672 0.734
Cl 0.720 0.228 0.793
Cl 0.146 0.945 0.925
Cl 0.168 0.519 0.907
Cs has 7 to 9 Cl at 3.36–3.99 Å; K has 7 Cl at 2.98–3.29 Å; Tl has 5 Cl at 3.00–3.54 Å; Zn has 4 Cl at 2.19–2.38 Å; Au has 2 Cl at 2.27–2.30 Å.
Volume 31.58 Å³/atom. Energy +30.3 meV/atom.

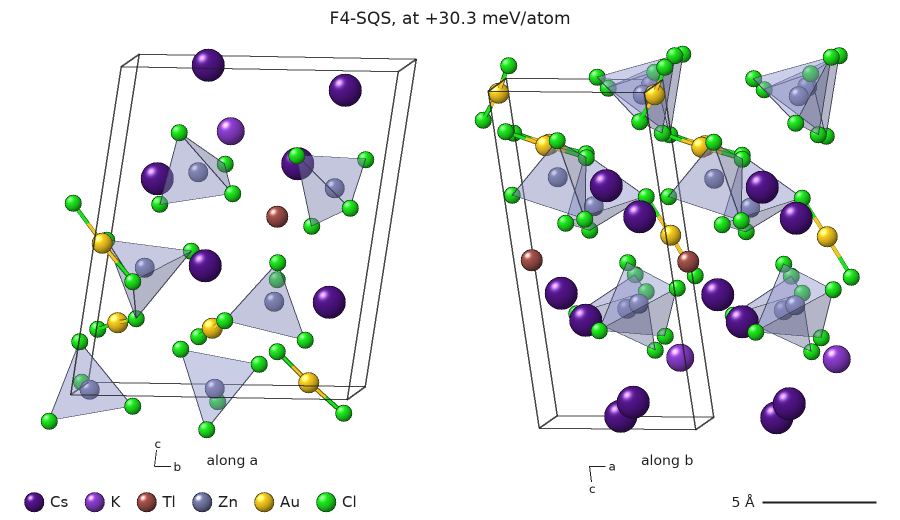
F4-SQS, at +30.3 meV/atom, seen along a (left) and along b (right), with its conventional cell outlined. Polyhedra are drawn round Zn, and the bonds of Cs, K and Tl are left out.

## Competing phases

746 phases of these elements were relaxed in the same potential. They are known or predicted structures, some with an element swapped. The lowest mixture of them with the composition Cs6KTlZn6Au4Cl24, by shares of the atoms, with formation energies in eV per atom:
0.0952 of CsAuCl4 (C2/c), -0.9998
0.1667 of Cs3Tl2Cl9 (R-3c), -1.4507
0.3194 of Cs2ZnCl4 (Pnma), -1.9324
0.0833 of K2ZnCl4 (Pna21), -1.8596
0.2560 of ZnCl2 (P42/nmc), -1.3333
0.0794 of Au (Fm-3m), 0.0000
The mixture's formation energy is -1.4505 and that of the lowest state of Cs6KTlZn6Au4Cl24 is -1.4019 eV per atom, so the crystal lies 48.6 meV/atom above the mixture at 0 K, without zero-point energy. At 0 K in this potential, Cs6KTlZn6Au4Cl24 is unstable against decomposition into CsAuCl4, Cs3Tl2Cl9, Cs2ZnCl4, K2ZnCl4, ZnCl2 and Au. A competing phase that the list lacks would raise that height.

Other phases, with the space group that each started in, its formation energy in eV per atom and its height in meV per atom above that mixture's plane:
CsZnCl3 (C2/m) -1.751, +1
ZnCl2 (I-42d) -1.332, +2
ZnCl2 (P21/c) -1.332, +2
KAuCl4 (P21/c) -0.955, +2
KAuCl4 (Pc) -0.955, +2
ZnCl2 (Pna21) -1.330, +3
K2ZnCl4 (P21) -1.856, +3
KZnCl3 (C2/m) -1.696, +5
CsZnCl3 (P63/mmc) -1.746, +6
KAuCl4 (C2/c) -0.950, +7
KTlCl4 (I41/a) -1.245, +8
Au (P63/mmc) 0.009, +8
CsAuCl4 (P21/c) -0.991, +8
Au (Cmcm) 0.009, +8
Cs11Tl6Cl29 (C2/m) -1.521, +10
CsTlZnCl4 (P21/m) -1.553, +12
CsK2ZnCl5 (I4/mcm) -1.962, +14
Cs2TlCl5 (Pnma) -1.552, +15
CsTlCl4 (P212121) -1.280, +16
K3Zn2Cl7 (P-1) -1.776, +18
KTlCl4 (Pnna) -1.235, +18
KTlCl4 (P21/c) -1.235, +18
CsTlCl4 (Pnma) -1.277, +19
TlAuCl4 (C2/c) -0.550, +21
CsAuCl3 (I4/mmm) -1.096, +21
K3TlCl6 (P21/c) -1.630, +23
CsKTl2Cl8 (I-4) -1.250, +24
CsTl2ZnCl5 (I4/mcm) -1.435, +25
K3ZnCl5 (I4/mcm) -1.922, +25
CsTlCl4 (I41/a) -1.269, +26
KZn2Cl5 (P21/m) -1.535, +28
TlCl2 (I41/a) -0.834, +32
Tl2ZnCl4 (P21) -1.164, +32
TlZnCl3 (P1) -1.205, +33
Cs3ZnCl5 (I4/mcm) -2.000, +33
TlZnCl3 (Pnma) -1.204, +33
K3TlCl6 (P21/c) -1.616, +37
Cs3TlCl6 (Pbcm) -1.691, +39
Tl3ZnCl5 (I4/mcm) -1.133, +41
Cs3Au3Cl8 (C2/c) -1.127, +41
TlCl2 (Pnna) -0.825, +41
KAuCl3 (R-3c) -1.025, +41
KAuCl3 (P21/c) -1.025, +42
Tl2Cl3 (Pnma) -0.914, +42
Cs2KTlCl6 (Fm-3m) -1.660, +45
Tl5Cl9 (R-3c) -0.852, +47
K3Tl2Cl9 (R-3c) -1.348, +48
CsTlCl3 (R-3) -1.422, +50
KZnCl3 (Pnma) -1.652, +50
K4ZnCl6 (R-3c) -1.952, +51
TlAuCl3 (P21/c) -0.547, +54
KTl3Cl6 (P21/c) -1.133, +56
TlAuCl3 (P-1) -0.546, +56
KTlCl3 (C2/c) -1.364, +57
CsTlCl3 (Fm-3m) -1.415, +57
K3Au3Cl8 (C2/c) -1.056, +57
TlCl3 (C2/m) -0.693, +59
TlCl3 (P-1) -0.693, +59
Cs2ZnCl4 (I4/mmm) -1.871, +61
Tl3Cl7 (Pna21) -0.758, +63
Tl3Au3Cl8 (C2/c) -0.552, +64
ZnAu2Cl8 (C2/c) -0.520, +68
Cs3TlCl6 (P21/c) -1.656, +74
CsTl3Cl6 (P21/c) -1.139, +76
KCl (Fm-3m) -2.177, +77
K6Tl3Cl14 (P3) -1.473, +78
K3AuCl6 (P21/c) -1.398, +78
Cs2AuCl5 (I4mm) -1.267, +78
K5TlCl6 (C2/m) -1.971, +90
KAuCl3 (I4/mmm) -0.976, +90
K4TlCl5 (I4/m) -1.930, +92
Cs2TlAuCl6 (Fm-3m) -1.201, +93
K2AuCl4 (P4/mmm) -1.311, +95
K3TlCl4 (I4/mmm) -1.869, +95
CsAuCl3 (Pm-3m) -1.019, +98
CsTl3Cl8 (P-3m1) -0.981, +100
K2TlCl3 (Immm) -1.766, +102
CsTlCl3 (Pm-3m) -1.367, +106
Cs6Tl3Cl14 (P3) -1.510, +107
KCl (P63/mmc) -2.147, +107
Cs3AuCl6 (P21/c) -1.443, +109
CsK5Cl6 (C2/m) -2.166, +109
KTlCl2 (P4/mmm) -1.564, +110
KTlCl2 (Fd-3m) -1.562, +112
TlCl (Pm-3m) -0.981, +112
KTl2Cl4 (C2/m) -1.214, +114
AuCl3 (P21/c) -0.195, +114
AuCl2 (P-1) -0.160, +115
AuCl3 (P21/c) -0.193, +116
Cs3TlCl6 (Fm-3m) -1.614, +116
Cs4Tl3Cl10 (I4/mmm) -1.463, +117
CsK4Cl5 (Immm) -2.162, +117
AuCl (I41/amd) -0.088, +118
KTl2Cl3 (Immm) -1.362, +119
KAuCl3 (P21/c) -0.947, +119
TlCl (Cmcm) -0.973, +120
K3TlCl6 (Fm-3m) -1.532, +121
Cs3Tl2Cl7 (I4/mmm) -1.501, +123
KTl3Cl4 (Cmmm) -1.260, +124
Cs2AuCl4 (P4/mmm) -1.355, +124
Cs2AuCl7 (I4/mmm) -1.035, +124
Cs4TlCl6 (R-3) -1.844, +124
CsK2Cl3 (P-3m1) -2.172, +124
CsK3Cl4 (Cmmm) -2.162, +124
KTl4Cl5 (Immm) -1.201, +125
TlAuCl3 (P21/c) -0.477, +125
KTl5Cl6 (C2/m) -1.160, +126
KCl (Pm-3m) -2.127, +127
AuCl (P42/ncm) -0.077, +129
TlCl (Fm-3m) -0.959, +134
TlAuCl3 (Pm-3m) -0.464, +138
Cs2TlCl4 (I4/mmm) -1.593, +139
KTlCl3 (Fm-3m) -1.281, +140
CsKCl2 (R-3m) -2.173, +145
CsTl5Cl6 (C2/m) -1.160, +148
K2AuCl3 (Pnma) -1.423, +148
K3Tl4Cl8 (C2/m) -1.361, +151
CsTl4Cl5 (Immm) -1.198, +153
TlCl4 (C2/m) -0.526, +158
Cs2Tl2Cl5 (Ima2) -1.431, +159
CsTl3Cl4 (Cmmm) -1.256, +160
Cs2KCl3 (P-3m1) -2.177, +162
Cs5K3Cl8 (R-3m) -2.170, +164
CsTl2Cl3 (I4/mmm) -1.353, +169
CsTlCl2 (R-3m) -1.567, +171
K3TlCl4 (Pmmn) -1.792, +172
CsK3Cl4 (Cmcm) -2.114, +172
Cs2Tl3Cl5 (C2/m) -1.435, +174
Cs3KCl4 (Cmmm) -2.173, +177
CsCl (Pm-3m) -2.205, +177
Cs4KCl5 (Immm) -2.178, +178
Cs3K2Cl5 (Imm2) -2.152, +179
Cs3Tl2Cl6 (I4/mmm) -1.551, +183
Cs3TlCl4 (P2/c) -1.876, +184
Cs4TlCl5 (I4) -1.940, +184
Cs5TlCl6 (C2/m) -1.982, +185
Tl5Cl6 (C2/m) -0.845, +187
CsCl (Fm-3m) -2.195, +187
Cs4TlCl6 (P4/mnc) -1.770, +198
AuCl2 (C2/m) -0.069, +205
Cs2TlCl3 (R-3c) -1.745, +207
ZnCl4 (C2/m) -0.752, +213
KCl2 (C2/m) -1.421, +219
Cs2KCl3 (Cmcm) -2.117, +223
TlCl5 (Pm) -0.404, +235
KCl3 (Pnma) -1.058, +275
ZnAu8 (C2/m) -0.076, +277
CsCl2 (C2/m) -1.447, +279
CsCl3 (Pnma) -1.107, +290
ZnCl6 (P-1) -0.498, +309
AuCl5 (Cmc21) -0.025, +318
ZnAu7 (Fm-3m) -0.076, +321
CsKCl6 (P-1) -1.043, +322
KAu12 (I4/mmm) 0.012, +327
CsCl4 (P21/c) -0.866, +334
CsCl5 (Cm) -0.726, +342
K3Cl8 (P-1) -1.069, +348
Au2Cl13 (P-1) -0.007, +350
KCl5 (Cm) -0.673, +353
KCl3 (R-3m) -0.968, +365
TlAu5 (P6/mmm) 0.079, +375
ZnAu6 (R-3m) -0.054, +400
Zn2Au13 (P-1) -0.018, +406
K6AuCl5 (C2/m) -1.812, +408
Cl2 (Cmce) 0.000, +412
ZnAu5 (Cmmm) -0.113, +416
ZnAu5 (P-62m) -0.096, +433
ZnAu5 (R32) -0.096, +434
Tl2Au7 (R-3m) 0.063, +457
KTlAu10 (Pmmm) -0.019, +470
Zn3Au13 (P4mm) -0.125, +470
K5AuCl4 (C2/m) -1.741, +472
K6Cl5 (C2/m) -1.934, +487
Cl2 (P42/ncm) 0.080, +492
TlAu3 (C2/m) 0.055, +499
Cs6AuCl5 (C2/m) -1.846, +501
ZnAu4 (Pnma) -0.120, +515
TlAu3 (Pmmn) 0.083, +526
CsTlAu10 (Pmmm) 0.018, +528
ZnAu4 (R-3m) -0.080, +555
KAu5 (P6/mmm) -0.120, +563
Cs5AuCl4 (I4/mmm) -1.776, +564
K4AuCl3 (Pm-3m) -1.622, +581
Cs6Cl5 (C2/m) -1.967, +594
Zn2Au7 (P-3m1) -0.110, +596
KTl2Au9 (R-3m) -0.040, +598
CsKAu10 (Pmmm) -0.086, +618
ZnAu3 (Cmce) -0.172, +622
ZnAu3 (I41/acd) -0.172, +622
TlAu2 (Fd-3m) 0.035, +627
ZnAu3 (Cmcm) -0.166, +628
Cs2K3Cl4 (C2/m) -1.886, +629
ZnAu3 (P63/mmc) -0.161, +633
TlAu2 (P63/mmc) 0.051, +643
Cs4AuCl3 (Cmmm) -1.672, +658
CsAu5 (P6/mmm) -0.052, +674
K4Cl3 (R-3m) -1.837, +681
Cs5Cl4 (I4/m) -1.919, +682
Zn3Au8 (C2/m) -0.170, +696
Tl3Au5 (P-1) 0.067, +733
K3AuCl2 (I4/mmm) -1.447, +739
Zn2Au5 (C2/c) -0.166, +742
Zn3Au7 (C2/m) -0.184, +769
K2Au7 (R-3m) -0.139, +772
Tl2Au3 (Fdd2) 0.064, +774
Zn4Au9 (I4/m) -0.189, +788
Cs4Cl3 (R-3m) -1.859, +804
Tl2Au3 (P-3m1) 0.096, +806
Cs3AuCl2 (Immm) -1.500, +813
Tl3Au4 (P21/m) 0.071, +831
ZnAu2 (Cmcm) -0.202, +857
Tl6Au7 (R-3m) 0.040, +859
ZnAu2 (I4/mmm) -0.196, +862
ZnAu2 (Immm) -0.196, +862
KAu3 (R-3m) -0.145, +880
Tl5Au6 (Cmmm) 0.078, +884
TlAu (P21/m) 0.033, +920
TlAu (P63/mmc) 0.043, +931
Cs6AuCl4 (Cmcm) -1.586, +937
TlAu (Pnma) 0.051, +938
Zn3Au5 (Ibam) -0.226, +965
CsAu3 (R-3m) -0.100, +988
CsAu3 (C2/m) -0.099, +989
K2AuCl (Cmcm) -1.134, +1017
K3TlAu8 (R3m) -0.133, +1039
Zn2Au3 (Fdd2) -0.228, +1043
KTl2Au4 (I4/mcm) -0.048, +1044
Tl5Au4 (C2/m) 0.064, +1050
Tl4Au3 (P-3) 0.040, +1054
Tl7Au5 (Cm) 0.065, +1100
Cs2AuCl (Cmcm) -1.178, +1101
K3Au7 (Cmmm) -0.127, +1103
CsK2Au7 (Amm2) -0.139, +1116
Zn3Au4 (R-3) -0.232, +1130
Tl3Au2 (Pnma) 0.070, +1135
Zn5Au7 (C2/m) -0.183, +1140
Cs3Au7 (Cmmm) -0.156, +1150
Tl5Au3 (Pbam) 0.063, +1172
Tl7Au4 (P-6m2) 0.049, +1178
KAu2 (P63/mmc) -0.182, +1184
KAu2 (Fd-3m) -0.178, +1188
Tl2Au (I4/mcm) 0.010, +1193
Zn4Au5 (P63/mcm) -0.212, +1200
Tl2Au (C2/m) 0.022, +1205
Tl2Au (Fm-3m) 0.028, +1211
Cs8Au3Cl4 (C2/m) -1.198, +1232
Tl2Au (I4/mcm) 0.050, +1233
Cs6Au2Cl3 (R-3m) -1.239, +1247
Zn5Au6 (P63/mcm) -0.194, +1250
CsTl2Au3 (Pnma) -0.062, +1255
K4TlAu8 (C2/m) -0.140, +1257
CsTl4Au4 (P42/n) -0.009, +1264
Tl7Au3 (Im-3m) 0.038, +1280
KTl6Au4 (P-6m2) -0.058, +1283
CsTl6Au4 (P-6m2) -0.068, +1295
KTl6Au4 (Fddd) -0.044, +1296
Tl5Au2 (C2/c) 0.040, +1308
ZnAu (P213) -0.261, +1328
ZnAu (Pm-3m) -0.260, +1328
ZnAu (P31m) -0.260, +1328
ZnAu (Pmma) -0.260, +1328
Tl3Au (Cmcm) 0.016, +1347
CsAu2 (C2/m) -0.098, +1353
CsTl12Au6 (R-3m) 0.005, +1355
KTl4Au3 (P4/mmm) -0.043, +1357
K2Tl12Au7 (P-6) -0.037, +1368
K3TlAu5 (Imma) -0.183, +1380
CsTl4Au3 (P4/mmm) -0.046, +1386
Cs2Tl12Au7 (P-6) -0.040, +1388
K3Tl5Au6 (Immm) -0.121, +1391
KTl2Au2 (C2/m) -0.105, +1424
Cs3Au2Cl (Immm) -0.814, +1431
Tl4Au (P4/nbm) 0.020, +1440
CsTlAu2 (Cmcm) -0.091, +1441
Cs4Au7 (C2/m) -0.140, +1442
Cs4Tl2Au7 (R-3m) -0.167, +1445
KTl2Au2 (I4/mmm) -0.076, +1454
K2Au3 (Cmce) -0.183, +1456
K2Au3 (Immm) -0.181, +1458
Cs3Tl5Au6 (Immm) -0.095, +1471
Cs8Au4Cl3 (C2/m) -0.928, +1475
CsTl2Au2 (C2/m) -0.103, +1477
Cs3TlAu5 (Imma) -0.158, +1490
K2TlAu3 (Pmma) -0.170, +1492
Zn6Au5 (Immm) -0.232, +1500
Tl5Au (Pnma) 0.022, +1501
KZn2Au3 (Cmcm) -0.233, +1509
KTl4Au2 (Pnma) -0.089, +1510
CsKAu3 (Imm2) -0.164, +1526
Zn5Au4 (P-1) -0.234, +1530
CsKCl (P4/nmm) -1.417, +1536
CsZn2Au3 (Cmcm) -0.240, +1544
Cs2TlAu3 (Pmma) -0.195, +1552
Cs2Au3 (Immm) -0.185, +1556
CsTl3Au2 (C2/m) -0.054, +1558
Tl13Au2 (P-1) 0.025, +1563
Cs6Au3Cl2 (Immm) -0.874, +1574
Zn4Au3 (Immm) -0.236, +1580
Cs4Au3Cl (I4/mmm) -0.641, +1586
CsTl4Au2 (Cmmm) -0.042, +1594
Tl7Au (R-3m) 0.042, +1595
K2Tl5Au3 (Cmc21) -0.107, +1600
K3Au4 (Cmcm) -0.146, +1610
Tl8Au (I4/mmm) 0.035, +1612
K3Tl4Au4 (Immm) -0.143, +1620
CsTl6Au2 (P4/mmm) -0.034, +1633
Cs2Cl (Cmcm) -1.396, +1643
K3Tl7Au4 (C2/m) -0.110, +1655
Zn3Au2 (Cmcm) -0.245, +1661
CsTl9Au2 (I41/amd) -0.031, +1663
KZn4Au4 (I4/m) -0.198, +1669
Zn7Au5 (C2/m) -0.181, +1672
Tl12Au (Im-3) 0.036, +1674
Cs5Au4Cl (Immm) -0.541, +1676
Cs8Au11 (P1) -0.154, +1679
Cs2Tl5Au3 (Ibam) -0.077, +1680
CsZn4Au4 (I4/m) -0.207, +1688
Tl15Au (P-6m2) 0.030, +1694
CsZnAu2 (R-3m) -0.179, +1703
Cs2Tl6Au3 (P-62m) -0.043, +1716
Cs3Au4 (C2/m) -0.146, +1719
Cs3Tl4Au4 (Immm) -0.111, +1721
Cs3Au4 (Immm) -0.131, +1734
Zn8Au5 (I-43m) -0.219, +1735
Cs6Au5Cl (C2/m) -0.473, +1737
KTl2Au (Cmcm) -0.144, +1767
Tl (P63/mmc) 0.000, +1774
Tl (Im-3m) 0.000, +1775
Tl (Fm-3m) 0.002, +1777
Tl (P63/mmc) 0.003, +1777
Zn5Au3 (I4/mcm) -0.206, +1779
KTl4Au (Pmma) -0.086, +1780
Cs3AuCl (P21/m) -0.893, +1800
KTlAu (Pnma) -0.155, +1802
CsTl4Au (Pmma) -0.095, +1814
CsTl3Au (P21/m) -0.113, +1822
Cs5Au6 (Cmmm) -0.152, +1826
K3Tl2Au3 (Cmcm) -0.141, +1839
Cs8KCl4 (C2/m) -1.279, +1841
K2TlAu2 (C2/c) -0.152, +1842
CsTl2Au (Cmcm) -0.130, +1845
K3TlAu3 (C2/m) -0.135, +1875
Zn2Au (Pnma) -0.234, +1884
Cs2Tl3Au2 (C2/m) -0.119, +1885
Cs4Au2Cl (Fdd2) -0.659, +1886
KAu (P63/mmc) -0.145, +1904
K3Zn2Au4 (C2/m) -0.165, +1907
KAu (Cmcm) -0.133, +1916
CsTlAu (P21/c) -0.126, +1916
Cs6Au4Cl (P4/mnc) -0.487, +1924
Cs8AuCl3 (R-3m) -1.074, +1930
KAu (Pm-3m) -0.113, +1936
CsTl11 (I41/amd) -0.046, +1943
Cs8Au6Cl (R-3) -0.404, +1945
KTl11 (P6/mmm) -0.022, +1946
CsK4Au5 (P4/mmm) -0.126, +1948
KTl12 (I4/mmm) -0.004, +1950
CsK2Au3 (P4/mmm) -0.136, +1955
Cs2TlAu2 (C2/c) -0.139, +1956
Cs3TlAu3 (C2/m) -0.160, +1958
CsK3Au4 (R-3m) -0.116, +1964
CsTl11 (P6/mmm) -0.021, +1969
CsKAu2 (Amm2) -0.141, +1971
Cs4KAu5 (P4/mmm) -0.178, +1972
CsAu (Pm-3m) -0.197, +1979
Cs5KAu6 (Immm) -0.175, +1980
Cs3KAu4 (Pmmm) -0.163, +1981
CsAu (Cmcm) -0.194, +1982
KTl8 (I4/mmm) -0.048, +1984
CsKTl17 (R3m) -0.035, +1997
Cs2Tl17 (R-3m) -0.046, +1999
K2Zn12Au7 (P-6) -0.198, +2008
Cs6AuCl2 (C2/m) -0.965, +2028
CsTl8 (I4/mmm) -0.026, +2035
Zn7Au3 (C2/m) -0.181, +2042
KTl7 (Fm-3m) -0.019, +2045
KZn12Au6 (R-3m) -0.170, +2052
CsTl7 (Immm) -0.041, +2056
CsZn12Au6 (R-3m) -0.171, +2065
K3ZnAu3 (C2/m) -0.139, +2070
Cs8Au5Cl (I-4) -0.437, +2079
Cs3Tl5Au2 (Ibam) -0.110, +2082
KTl5 (Cmmm) -0.064, +2097
Zn5Au2 (C2/c) -0.170, +2099
K2Tl3Au (Cm) -0.148, +2105
Cs2Tl5Au (Cmcm) -0.091, +2106
K3Zn4Au4 (I-43m) -0.160, +2112
KZn3Au2 (C2/m) -0.159, +2112
Cs2KTl16 (R3m) -0.055, +2113
K2ZnAu2 (Immm) -0.157, +2117
KZn9Au4 (I4/mcm) -0.214, +2121
Zn8Au3 (C2/m) -0.187, +2123
K6Au5 (Immm) -0.105, +2129
Cs7Au4Cl (Cm) -0.442, +2131
CsTl5 (C2/m) -0.064, +2140

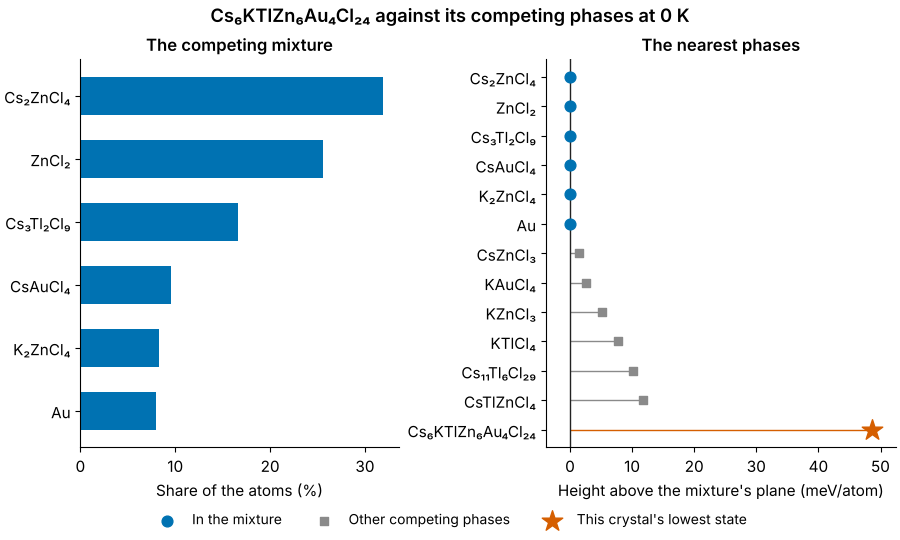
At 0 K the lowest state of Cs6KTlZn6Au4Cl24 lies 48.6 meV/atom above the lowest mixture of the competing phases that were tried, which by shares of the atoms is 32% Cs2ZnCl4, 26% ZnCl2, 17% Cs3Tl2Cl9, 10% CsAuCl4, 8.3% K2ZnCl4 and 7.9% Au. On the right, the lowest form of each nearby phase is set against a plane through the mixture's energies.

## The polymorphs against temperature

A polymorph is one ordered structure, or one framework with all its orderings, and states of nearly the same structure count as one. Its free energy is its static energy, with the free energy of its own orderings if it has any, plus harmonic vibrations, which for a framework are interpolated between those of up to three orderings. The symmetry copies of a framework's lowest ordering don't count as entropy in it, though some may remain where its symmetry wasn't found. Polymorphs don't mix: at each temperature the crystal takes the one of lowest free energy. The harmonic estimate flatters floppy frameworks, above all when hot, and knows nothing of melting. Orderings are worked out for only a few frameworks at most, so any other polymorph has no entropy of mixing, and its free energy is an upper bound.

The polymorphs in order of free energy at 300 K, with the space group (at a tolerance of its own, so it can differ from the other tables') and the volume in Å³/atom of the lowest state, and the energy in meV per atom above the products: static, and then the free energy at 100, 300, 600 and 900 K:
F1, P1, 30.06: +48.6; +46.5, +43.9, +41.9, +53.7 (orderings of one framework)
F2, P1, 30.11: +50.6; +48.0, +44.3, +40.7, +51.0 (orderings of one framework)
F3, P1, 30.25: +50.6; +48.4, +45.4, +42.7, +53.9 (orderings of one framework)
S8, P1, 30.22: +51.2; +48.9, +45.8, +43.4, +54.9
S15, P1, 29.50: +51.7; +49.3, +46.2, +43.7, +55.1
S7, P1, 30.23: +51.1; +49.0, +46.5, +44.9, +57.1
S18, P1, 30.24: +52.6; +50.0, +46.6, +43.6, +54.5
S25, P1, 29.76: +53.1; +50.4, +46.7, +43.2, +53.6
S24, P1, 30.16: +52.7; +50.4, +47.2, +44.2, +55.2 (its lowest state is S21)
S22, P1, 29.61: +52.9; +50.4, +47.2, +44.5, +55.8
S17, P1, 29.55: +52.2; +50.1, +47.4, +45.6, +57.6
S38, P1, 29.80: +53.9; +51.3, +47.7, +44.3, +54.9
S19, P1, 30.50: +52.7; +50.5, +47.8, +45.8, +57.7
S40, P1, 30.82: +54.1; +51.5, +47.8, +44.5, +55.1
S56, P1, 30.53: +54.9; +52.3, +48.7, +45.4, +56.0 (its lowest state is S55)
S129, P1, 30.18: +57.0; +53.8, +49.1, +44.1, +53.0
S254, P1, 30.08: +59.3; +56.0, +51.2, +46.2, +55.1
S274, P1, 30.33: +59.6; +56.3, +51.2, +45.8, +54.3
S153, P1, 30.63: +57.5; +55.2, +52.3, +50.1, +61.8
S350, P1, 30.24: +60.4; +57.5, +53.0, +48.4, +57.8
S982, P1, 30.26: +65.1; +62.7, +59.8, +57.5, +69.0 (vibrations borrowed from the most alike state)

Would Cs6KTlZn6Au4Cl24 split into other compounds? At each temperature in K, its lowest polymorph, that polymorph's free energy in meV per atom above the products', so that it splits where this is positive, and the reaction:
0 (static): S1, +48.6; 12 Cs6KTlZn6Au4Cl24 → 8 CsAuCl4 + 6 Cs3Tl2Cl9 + 23 Cs2ZnCl4 + 6 K2ZnCl4 + 43 ZnCl2 + 40 Au
100: F1, +46.5; 6 Cs6KTlZn6Au4Cl24 → 3 K2ZnCl4 + 10 ZnCl2 + 4 CsAuCl4 + 3 Cs3Tl2Cl9 + 20 Au + 23 CsZnCl3
200: F1, +45.0; 6 Cs6KTlZn6Au4Cl24 → 3 K2ZnCl4 + 4 CsAuCl4 + 3 Cs3Tl2Cl9 + 20 Au + 23 CsZnCl3 + 10 ZnCl2
300: F1, +43.9; 6 Cs6KTlZn6Au4Cl24 → 3 K2ZnCl4 + 8 CsAuCl4 + 16 Au + 6 CsTlZnCl4 + 22 CsZnCl3 + 5 ZnCl2
450: F2, +42.5; 3 Cs6KTlZn6Au4Cl24 → CsAuCl4 + 8 Au + 3 CsTlZnCl4 + 3 KAuCl4 + 14 CsZnCl3 + ZnCl2
600: F2, +40.7; 3 Cs6KTlZn6Au4Cl24 → CsAuCl4 + 8 Au + 3 CsTlZnCl4 + 3 KAuCl4 + 14 CsZnCl3 + ZnCl2
750: F2, +42.4; 2 Cs6KTlZn6Au4Cl24 → K2ZnCl4 + Cs2ZnCl4 + 8 Au + 2 CsTlZnCl4 + 8 CsZnCl3 + 4 Cl2 (gas)
900: F2, +51.0; 2 Cs6KTlZn6Au4Cl24 → K2ZnCl4 + Cs2ZnCl4 + 8 Au + 2 CsTlZnCl4 + 8 CsZnCl3 + 4 Cl2 (gas)

In this potential, at 100 and 200 K Cs6KTlZn6Au4Cl24 is unstable, and would split into Au, Cs3Tl2Cl9, CsAuCl4, CsZnCl3, K2ZnCl4 and ZnCl2; at 300 K it is unstable, and would split into Au, CsAuCl4, CsTlZnCl4, CsZnCl3, K2ZnCl4 and ZnCl2; at 450 and 600 K it is unstable, and would split into Au, CsAuCl4, CsTlZnCl4, CsZnCl3, KAuCl4 and ZnCl2; at 750 and 900 K it is unstable, and would split into Au, Cs2ZnCl4, CsTlZnCl4, CsZnCl3, K2ZnCl4 and Cl2 gas. The products are the lowest mixture of the competing phases at each temperature, as ordered harmonic solids or ideal gases at 1 bar. There are no liquids, so a temperature at which a gas appears is rough. They form no solid solutions, which flatters a hot crystal. Nothing here says how fast it would split. Cs3Tl2Cl9 had over 1% of imaginary modes in a small supercell, which were counted as real, so the products' free energy is rough. At 300 K, the form of CsTlZnCl4 that is used had over 1% of imaginary modes in a small supercell, so the products' free energy is rough.

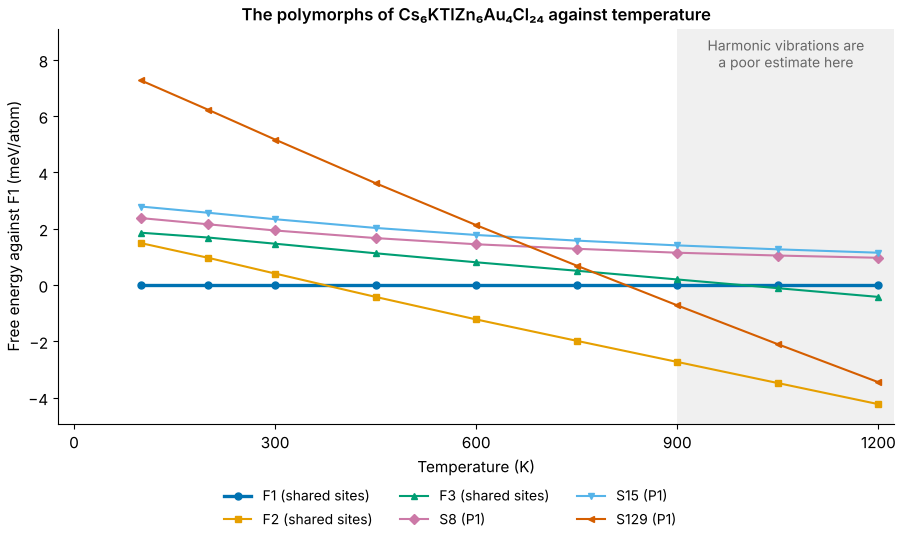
The free energies of the 6 polymorphs that come nearest to the lowest at some temperature up to 900 K, each with harmonic vibrations and any orderings of its own. The lowest is F1 from 100 to 300 K and F2 from 450 to 900 K. The next is F2 at 300 K, 0.4 meV/atom higher, and S129 at 900 K, 2.0 meV/atom higher.

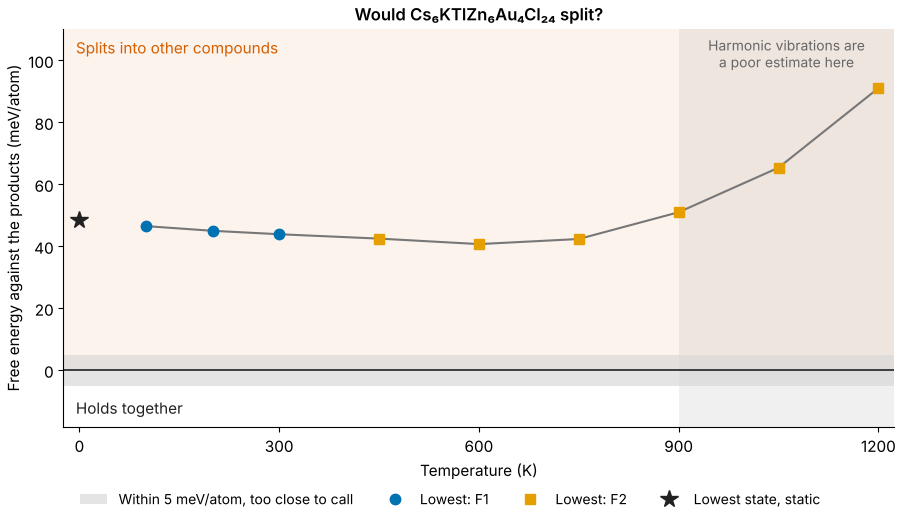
The free energy of the lowest polymorph against the lowest products at each temperature, in the learned potential with harmonic vibrations on both sides. It lies at +43.9 meV/atom at 300 K and +51.0 at 900 K. The products are Au, CsAuCl4, CsTlZnCl4, CsZnCl3, K2ZnCl4 and ZnCl2 at 300 K, and Au, Cs2ZnCl4, CsTlZnCl4, CsZnCl3, K2ZnCl4 and Cl2 gas at 900 K. By 1200 K they are Au, Cs2ZnCl4, K2ZnCl4, Cl2 gas, TlCl gas and ZnCl2 gas. They form no solid solutions, and nothing is allowed to melt.
